# Inelastic neutron scattering: Ba12Zr2Ti2Si3Ge3Pb2O36, polymorph F1

The nominal charges in Ba12Zr2Ti2Si3Ge3Pb2O36 are Ba +2, Zr +4, Ti +4, Si +4, Ge +4, Pb +4 and O -2.

The phonons here are calculated in the learned interatomic potential that was used for the structure search.

A neutron that creates a phonon loses that phonon's energy, so the scattering at each momentum transfer Q maps the spectrum. For one mode of angular frequency ω and eigenvector e, the strength is |Σ b·exp(−Q·U·Q/2)·(Q·e)/√m|²·(n + 1)·ħ/(2ω). Σ runs over the primitive cell's N atoms, b is the natural element's coherent scattering length in pymatgen's table, U the atom's mean square displacement, m its mass and n the mode's occupation. The dynamical matrix is taken at Q with the atoms' positions in its phases, so e already holds the phase factor through which the atoms interfere. S(Q, E) is the sum of the strengths in an energy bin, averaged over the directions of Q, and divided by N and by the bin's width. Modes under 0.1 THz are left out.

Polymorph F1's values are those of ordering F1-1 (P1, 60 atoms) alone. It stands for 100% of the weight at 300 K, which is its own and that of any other orderings that weren't calculated and are assigned to it. It is periodic, so disorder among the sites isn't included.

## Polymorph F1

The phonons are the learned potential's, from a supercell of 2820 atoms. In each of 40 shells of Q, 0.25 1/Å thick, 100 vectors were drawn at random. The table gives S(Q, E) in thousandths of fm² per meV and atom, averaged over ranges of Q in 1/Å. Empty rows are skipped. Below the optical modes the scattering comes from few of the vectors, and is the least sure. Warming fills the low modes, but its thermal factor also weakens every one-phonon line, so the warm spectrum can lie under the cold one at high energies.

| Energy (meV) | 20 K, Q 0 to 2 | 20 K, Q 2 to 4 | 20 K, Q 4 to 6 | 20 K, Q 6 to 8 | 20 K, Q 8 to 10 | 300 K, Q 2 to 10 |
| --- | --- | --- | --- | --- | --- | --- |
| 0.0 to 2.6 | 0.1 | 2.9 | 2.1 | 6.1 | 17.2 | 54.0 |
| 2.6 to 5.2 | 0.2 | 3.8 | 10.6 | 20.4 | 29.6 | 76.2 |
| 5.2 to 7.8 | 1.0 | 16.0 | 42.1 | 73.4 | 106.6 | 182.2 |
| 7.8 to 10.3 | 1.5 | 19.4 | 50.8 | 93.4 | 139.6 | 182.6 |
| 10.3 to 12.9 | 1.8 | 21.3 | 53.6 | 97.5 | 147.1 | 157.8 |
| 12.9 to 15.5 | 1.7 | 16.9 | 45.2 | 82.1 | 120.7 | 112.5 |
| 15.5 to 18.1 | 1.9 | 19.4 | 48.9 | 93.1 | 128.0 | 108.2 |
| 18.1 to 20.7 | 1.9 | 22.0 | 57.5 | 103.3 | 148.7 | 113.0 |
| 20.7 to 23.3 | 1.9 | 22.4 | 60.0 | 102.7 | 151.2 | 105.8 |
| 23.3 to 25.9 | 2.2 | 23.0 | 61.5 | 104.6 | 155.4 | 100.7 |
| 25.9 to 28.4 | 2.0 | 16.7 | 44.4 | 75.6 | 114.0 | 69.2 |
| 28.4 to 31.0 | 2.2 | 15.6 | 42.1 | 70.7 | 105.3 | 61.8 |
| 31.0 to 33.6 | 2.1 | 14.4 | 37.6 | 64.8 | 93.5 | 53.5 |
| 33.6 to 36.2 | 2.0 | 12.6 | 33.8 | 59.9 | 86.4 | 46.9 |
| 36.2 to 38.8 | 1.5 | 9.4 | 24.6 | 44.2 | 66.1 | 34.0 |
| 38.8 to 41.4 | 1.9 | 10.6 | 27.3 | 48.0 | 72.3 | 35.7 |
| 41.4 to 44.0 | 1.5 | 8.2 | 21.8 | 39.4 | 58.1 | 27.9 |
| 44.0 to 46.5 | 1.3 | 7.0 | 17.9 | 32.9 | 48.4 | 22.8 |
| 46.5 to 49.1 | 1.2 | 6.8 | 17.3 | 30.3 | 46.4 | 21.4 |
| 49.1 to 51.7 | 1.2 | 6.3 | 15.9 | 29.2 | 40.9 | 19.5 |
| 51.7 to 54.3 | 1.2 | 6.0 | 15.8 | 26.9 | 40.5 | 18.6 |
| 54.3 to 56.9 | 0.5 | 2.8 | 7.1 | 12.2 | 18.6 | 8.5 |
| 56.9 to 59.5 | 0.5 | 3.1 | 8.6 | 13.9 | 23.2 | 10.0 |
| 59.5 to 62.1 | 0.6 | 3.5 | 10.3 | 17.8 | 28.1 | 11.9 |
| 62.1 to 64.6 | 0.3 | 1.6 | 4.1 | 7.8 | 11.6 | 5.2 |
| 64.6 to 67.2 | 0.3 | 1.8 | 5.3 | 8.8 | 14.0 | 6.1 |
| 67.2 to 69.8 | 0.2 | 1.7 | 4.8 | 7.9 | 12.4 | 5.6 |
| 69.8 to 72.4 | 0.3 | 1.7 | 4.9 | 8.9 | 12.6 | 5.9 |
| 72.4 to 75.0 | 0.3 | 1.3 | 3.8 | 6.9 | 9.1 | 4.4 |
| 75.0 to 77.6 | 0.1 | 0.7 | 1.6 | 2.8 | 4.1 | 1.9 |
| 77.6 to 80.2 | 0.1 | 0.9 | 2.7 | 4.9 | 7.6 | 3.3 |
| 80.2 to 82.8 | 0.2 | 1.4 | 2.9 | 5.3 | 8.1 | 3.6 |
| 82.8 to 85.3 | 0.2 | 1.5 | 4.2 | 7.0 | 11.6 | 4.9 |
| 85.3 to 87.9 | 0.2 | 2.0 | 4.6 | 9.0 | 12.9 | 5.8 |
| 87.9 to 90.5 | 0.1 | 1.0 | 2.8 | 4.7 | 7.4 | 3.1 |
| 90.5 to 93.1 | 0.2 | 1.1 | 2.9 | 4.9 | 7.5 | 3.3 |
| 93.1 to 95.7 | 0.1 | 0.8 | 2.2 | 3.9 | 5.8 | 2.5 |
| 95.7 to 98.3 | 0.3 | 1.7 | 4.1 | 7.7 | 11.7 | 5.1 |
| 98.3 to 100.9 | 0.3 | 1.6 | 3.8 | 7.4 | 10.5 | 4.6 |
| 100.9 to 103.4 | 0.7 | 3.2 | 7.1 | 13.5 | 20.4 | 8.7 |
| 103.4 to 106.0 | 0.2 | 1.1 | 2.6 | 5.2 | 7.3 | 3.2 |
| 106.0 to 108.6 | 0.4 | 2.0 | 4.5 | 8.2 | 12.4 | 5.2 |
| 108.6 to 111.2 | 0.5 | 2.1 | 5.2 | 9.8 | 14.9 | 6.2 |
| 111.2 to 113.8 | 0.3 | 1.4 | 2.8 | 6.2 | 8.3 | 3.7 |
| 113.8 to 116.4 | 0.0 | 0.0 | 0.0 | 0.1 | 0.1 | 0.1 |
| 121.5 to 124.1 | 0.0 | 0.0 | 0.0 | 0.0 | 0.0 | 0.0 |
| 124.1 to 126.7 | 0.1 | 0.7 | 1.2 | 2.9 | 3.4 | 1.6 |
| 126.7 to 129.3 | 0.1 | 1.0 | 1.7 | 4.3 | 4.6 | 2.3 |
| 129.3 to 131.9 | 0.0 | 0.0 | 0.0 | 0.0 | 0.0 | 0.0 |

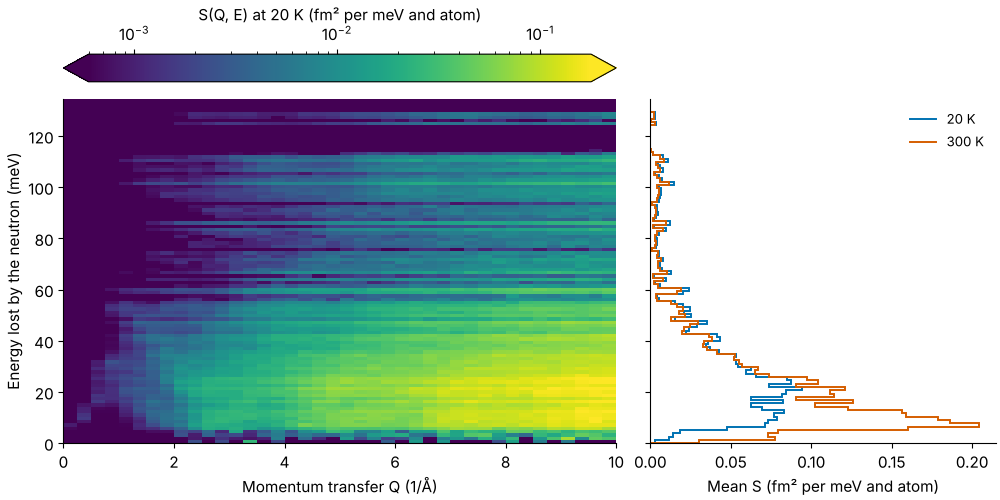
The coherent one-phonon scattering by a powder of F1 at 20 K (left, on a logarithmic scale), and its mean over Q from 2 to 10 1/Å at two temperatures (right). The speckle comes from sampling 100 vectors in each shell of Q.

These are the peaks of the mean spectrum at 20 K. A peak is a bin, 1.29 meV wide, that stands over three combined standard errors above the dip between it and any higher one. The search starts after the first bin that lies wholly above 0.1 THz, and at most the ten highest are listed.

| Energy (meV) | THz | S (fm² per meV and atom) | Standard error of S over ten batches of directions |
| --- | --- | --- | --- |
| 12.3 | 2.97 | 0.0829 | ±0.0010 |
| 16.2 | 3.91 | 0.0823 | ±0.0012 |
| 21.3 | 5.16 | 0.0945 | ±0.0014 |
| 23.9 | 5.78 | 0.0877 | ±0.0010 |
| 40.7 | 9.85 | 0.0433 | ±0.0011 |
| 47.2 | 11.41 | 0.0353 | ±0.0006 |
| 49.8 | 12.04 | 0.0251 | ±0.0004 |
| 52.4 | 12.66 | 0.0245 | ±0.0005 |
| 60.1 | 14.54 | 0.0238 | ±0.0003 |
| 101.5 | 24.54 | 0.0147 | ±0.0004 |

## Limits

The bars cover the sampling alone. Incoherent scattering, absorption, scattering by several phonons and the modes' widths are left out, as is which Q and E an instrument can reach. No separate long-range electric term is added to the phonons, so the splitting of longitudinal from transverse optical modes is missing at Γ and rough near it.
